# The orderings of K2Ti3Al4SN8 on framework F2

The nominal charges in K2Ti3Al4SN8 are K +1, Ti +4, Al +3, S -2 and N -3. This lists ways in which its elements can be arranged on one framework, each relaxed, atoms and cell together. These energies come from a learned interatomic potential, not from DFT, and are for static structures at zero pressure.

Framework F2 was taken from state S3. In its cell of 36 atoms, Al and Ti share sites, which gives 3003 arrangements. With the shared sites taken as alike it has space group Pm, and 2 symmetry operations map the cell on itself. 506 distinct ones were relaxed. A lattice cluster expansion proposed most of them, by importance sampling, but every energy is the potential's own. In 144 the atoms left the framework as they relaxed.

The mean cell, in Å and degrees: a 3.152, b 5.338, c 29.843, α 88.2, β 89.7, γ 89.9
Its other atoms, in fractional coordinates:
K 0.479 0.295 0.888
K 0.440 0.337 0.612
K 0.473 0.782 0.980
K 0.436 0.807 0.715
S 0.936 0.307 0.698
S 0.979 0.799 0.889
N 0.455 0.428 0.048
N 0.970 0.263 0.120
N 0.458 0.111 0.195
N 0.952 0.248 0.278
N 0.451 0.069 0.363
N 0.948 0.221 0.448
N 0.446 0.041 0.532
N 0.432 0.134 0.798
N 0.967 0.926 0.049
N 0.463 0.764 0.121
N 0.953 0.613 0.195
N 0.451 0.748 0.278
N 0.951 0.569 0.363
N 0.448 0.714 0.450
N 0.945 0.535 0.535
N 0.933 0.636 0.795
The shared sites:
1 0.465 0.092 0.072
2 0.473 0.463 0.161
3 0.454 0.088 0.252
4 0.952 0.236 0.341
5 0.450 0.056 0.429
6 0.946 0.206 0.514
7 0.932 0.301 0.779
8 0.960 0.584 0.073
9 0.974 0.959 0.161
10 0.954 0.586 0.252
11 0.452 0.736 0.341
12 0.950 0.561 0.429
13 0.446 0.705 0.517
14 0.432 0.798 0.819

Each line gives the elements on the shared sites in that order, the space group before relaxing if it isn't P1, the number of arrangements that symmetry makes the same as this one, the relaxed volume in Å³/atom, and the energy in meV per atom above the lowest state of K2Ti3Al4SN8 that the search found. These are the 100 lowest of the 506, in no order.

Ti Ti Ti Al Al Ti Al Ti Ti Al Al Al Al Al, Pm, ×1, 13.93, +52.4
Ti Ti Ti Al Al Ti Ti Ti Al Al Al Al Al Al, Pm, ×1, 13.84, +53.7
Al Al Ti Al Al Al Al Ti Ti Ti Al Al Ti Ti, Pm, ×1, 13.69, +47.9
Ti Ti Ti Al Al Al Ti Ti Al Al Al Al Ti Al, Pm, ×1, 13.82, +52.4
Al Ti Al Al Ti Al Ti Ti Ti Ti Al Al Al Al, Pm, ×1, 14.21, +74.3
Ti Ti Ti Al Al Al Al Ti Ti Al Al Al Ti Al, Pm, ×1, 13.91, +51.1
Ti Ti Al Al Ti Al Al Ti Ti Al Al Al Al Ti, Pm, ×1, 13.66, +27.1
Ti Ti Al Al Al Ti Al Ti Al Ti Al Al Al Ti, Pm, ×1, 13.71, +56.0
Ti Al Ti Al Al Al Ti Ti Ti Al Al Al Ti Al, Pm, ×1, 13.82, +53.9
Ti Ti Al Al Al Ti Al Ti Ti Al Ti Al Al Al, Pm, ×1, 13.94, +76.0
Ti Al Ti Al Al Al Ti Al Ti Ti Ti Al Al Al, Pm, ×1, 13.86, +78.1, left the framework
Ti Ti Ti Al Al Al Al Al Al Ti Al Al Ti Ti, Pm, ×1, 13.68, +44.5, left the framework
Ti Al Al Al Al Ti Al Ti Ti Al Al Al Ti Ti, Pm, ×1, 13.67, +81.2
Al Al Al Ti Al Al Al Ti Al Ti Ti Al Ti Ti, Pm, ×1, 13.80, +65.4, left the framework
Ti Ti Al Al Al Al Al Ti Ti Al Ti Al Ti Al, Pm, ×1, 13.92, +74.4
Ti Al Ti Al Al Ti Al Al Ti Ti Al Al Al Ti, Pm, ×1, 13.70, +45.6, left the framework
Ti Ti Al Al Al Al Ti Ti Ti Al Al Al Al Ti, Pm, ×1, 13.55, +39.6
Ti Ti Al Ti Al Al Al Ti Ti Al Al Al Al Ti, Pm, ×1, 13.67, +40.3
Ti Ti Al Al Al Ti Al Ti Al Al Al Al Ti Ti, Pm, ×1, 13.67, +81.3
Ti Ti Al Al Al Al Al Ti Ti Al Ti Al Al Ti, Pm, ×1, 13.66, +42.7
Ti Ti Al Al Al Al Ti Ti Ti Al Al Ti Al Al, Pm, ×1, 13.78, +27.6
Ti Ti Ti Al Al Al Ti Al Ti Ti Al Al Al Al, Pm, ×1, 14.19, +76.7
Ti Ti Ti Ti Al Al Ti Al Al Ti Al Al Al Al, Pm, ×1, 13.86, +77.6, left the framework
Ti Al Al Al Ti Al Ti Ti Ti Ti Al Al Al Al, Pm, ×1, 13.87, +76.2
Al Ti Al Al Al Ti Al Ti Ti Ti Al Al Al Ti, Pm, ×1, 14.07, +55.1
Al Ti Ti Al Al Ti Ti Ti Ti Al Al Al Al Al, Pm, ×1, 14.19, +51.3
Ti Ti Al Al Al Ti Ti Ti Ti Al Al Al Al Al, Pm, ×1, 13.74, +1.5
Ti Ti Al Ti Al Al Al Ti Ti Al Al Al Ti Al, Pm, ×1, 13.92, +74.3
Ti Ti Al Al Al Al Ti Ti Ti Al Al Al Ti Al, Pm, ×1, 13.74, +0.1
Al Ti Ti Al Al Al Ti Ti Ti Al Al Al Ti Al, Pm, ×1, 14.17, +49.8
Ti Ti Al Al Al Al Ti Al Ti Ti Ti Al Al Al, Pm, ×1, 14.18, +83.4
Ti Ti Ti Al Ti Al Al Al Ti Ti Al Al Al Al, Pm, ×1, 13.96, +66.1, left the framework
Ti Ti Ti Al Al Al Al Ti Ti Al Al Al Al Ti, Pm, ×1, 13.67, +45.8
Al Al Ti Ti Al Al Ti Ti Ti Ti Al Al Al Al, Pm, ×1, 13.87, +78.5, left the framework
Al Ti Ti Al Al Al Ti Al Ti Ti Ti Al Al Al, Pm, ×1, 13.85, +76.2, left the framework
Ti Ti Ti Al Al Al Ti Al Ti Al Al Al Ti Al, Pm, ×1, 14.17, +50.4
Ti Ti Ti Al Ti Al Ti Al Al Ti Al Al Al Al, Pm, ×1, 13.88, +68.6, left the framework
Ti Ti Ti Al Al Ti Ti Al Ti Al Al Al Al Al, Pm, ×1, 14.19, +52.2
Al Ti Ti Ti Al Al Ti Ti Al Ti Al Al Al Al, Pm, ×1, 13.88, +78.7, left the framework
Al Ti Ti Al Al Ti Al Al Ti Ti Al Al Al Ti, Pm, ×1, 13.70, +41.7, left the framework
Ti Ti Al Al Al Ti Al Al Ti Ti Al Al Al Ti, Pm, ×1, 14.05, +51.3
Al Ti Ti Al Al Al Ti Ti Ti Ti Al Al Al Al, Pm, ×1, 14.19, +78.2
Ti Ti Al Al Ti Al Al Ti Ti Al Al Al Ti Al, Pm, ×1, 13.91, +72.5
Ti Ti Al Al Al Al Al Al Ti Ti Al Al Ti Ti, Pm, ×1, 14.04, +50.0
Ti Al Ti Ti Ti Al Ti Al Al Ti Al Al Al Al, Pm, ×1, 14.21, +79.3, left the framework
Al Ti Ti Al Al Al Al Al Ti Ti Al Al Ti Ti, Pm, ×1, 13.69, +40.2, left the framework
Ti Ti Al Al Al Al Ti Ti Ti Ti Al Al Al Al, Pm, ×1, 13.78, +44.8
Ti Ti Al Al Al Ti Al Ti Ti Al Al Al Ti Al, Pm, ×1, 13.88, +47.4
Ti Ti Al Ti Al Al Ti Ti Ti Al Al Al Al Al, Pm, ×1, 13.80, +39.2
Ti Ti Al Al Al Ti Ti Ti Al Al Al Al Ti Al, Pm, ×1, 13.79, +82.5
Al Al Ti Ti Al Al Al Ti Al Al Ti Al Ti Ti, Pm, ×1, 13.80, +65.3, left the framework
Ti Ti Ti Al Al Al Ti Al Al Ti Al Ti Al Al, Pm, ×1, 13.87, +71.6, left the framework
Ti Al Ti Al Al Ti Ti Al Ti Ti Al Al Al Al, Pm, ×1, 13.82, +44.8, left the framework
Ti Ti Al Al Al Al Ti Al Ti Al Al Al Ti Ti, Pm, ×1, 13.59, +73.0
Ti Ti Ti Al Al Al Al Al Ti Ti Al Ti Al Al, Pm, ×1, 13.95, +68.4, left the framework
Ti Al Al Al Al Ti Ti Ti Ti Al Al Al Ti Al, Pm, ×1, 13.79, +82.4
Ti Ti Ti Al Al Al Ti Al Al Ti Al Al Ti Al, Pm, ×1, 13.81, +43.6, left the framework
Ti Ti Ti Al Ti Al Ti Al Ti Al Al Al Al Al, Pm, ×1, 14.19, +72.5
Ti Ti Al Al Al Al Al Ti Ti Al Al Ti Ti Al, Pm, ×1, 13.91, +72.3
Ti Ti Ti Al Al Ti Ti Al Al Ti Al Al Al Al, Pm, ×1, 13.82, +45.0, left the framework
Ti Al Al Al Al Al Ti Ti Ti Ti Al Ti Al Al, Pm, ×1, 13.85, +78.2
Al Ti Ti Al Al Ti Al Ti Ti Ti Al Al Al Al, Pm, ×1, 13.93, +41.5, left the framework
Ti Ti Al Al Al Ti Al Ti Ti Ti Al Al Al Al, Pm, ×1, 13.93, +52.5
Ti Ti Ti Al Al Al Al Ti Al Al Al Ti Al Ti, Pm, ×1, 13.72, +79.7
Ti Al Ti Al Al Ti Al Ti Ti Al Al Al Al Ti, Pm, ×1, 13.71, +55.2
Ti Ti Al Al Al Al Al Ti Ti Ti Al Al Ti Al, Pm, ×1, 13.91, +51.1
Ti Ti Al Al Ti Al Ti Ti Ti Al Al Al Al Al, Pm, ×1, 13.79, +26.0
Ti Ti Al Al Al Al Ti Ti Al Ti Al Al Ti Al, Pm, ×1, 13.81, +54.7
Ti Ti Al Al Al Al Ti Al Ti Ti Al Al Al Ti, Pm, ×1, 13.95, +77.3
Al Ti Al Al Al Al Ti Ti Ti Al Al Al Ti Ti, Pm, ×1, 13.58, +74.0
Al Al Ti Al Al Ti Ti Ti Ti Ti Al Al Al Al, Pm, ×1, 13.84, +46.1, left the framework
Al Ti Ti Al Al Al Ti Ti Al Ti Al Ti Al Al, Pm, ×1, 13.86, +71.5, left the framework
Ti Al Al Al Al Ti Ti Ti Ti Ti Al Al Al Al, Pm, ×1, 13.84, +53.6
Al Al Ti Ti Al Ti Ti Ti Al Ti Al Al Al Al, Pm, ×1, 13.93, +63.4, left the framework
Ti Al Al Al Al Al Ti Ti Ti Ti Al Al Ti Al, Pm, ×1, 13.83, +52.2
Ti Ti Ti Al Al Ti Al Ti Al Al Al Al Al Ti, Pm, ×1, 13.71, +53.8
Ti Ti Al Al Al Al Ti Al Ti Ti Al Al Ti Al, Pm, ×1, 14.17, +48.8
Al Ti Ti Al Al Al Al Ti Ti Ti Al Al Al Ti, Pm, ×1, 14.07, +80.7
Ti Ti Al Al Al Al Al Ti Ti Ti Al Al Al Ti, Pm, ×1, 13.67, +46.1
Ti Ti Al Al Al Ti Ti Al Ti Ti Al Al Al Al, Pm, ×1, 14.19, +50.5
Ti Ti Ti Al Al Ti Al Al Ti Al Al Al Al Ti, Pm, ×1, 14.06, +53.3
Ti Ti Ti Al Al Al Ti Ti Ti Al Al Al Al Al, Pm, ×1, 13.78, +44.5
Ti Ti Al Al Al Al Ti Al Ti Ti Al Ti Al Al, Pm, ×1, 14.18, +72.7
Ti Ti Ti Al Al Al Al Al Ti Al Al Al Ti Ti, Pm, ×1, 14.04, +51.7
Al Al Ti Ti Al Al Al Ti Ti Ti Al Al Al Ti, Pm, ×1, 13.75, +79.9, left the framework
Ti Ti Al Al Al Al Al Ti Ti Al Al Al Ti Ti, Pm, ×1, 13.62, +0.5
Ti Al Ti Ti Al Al Al Al Ti Ti Al Al Al Ti, Pm, ×1, 13.74, +77.9, left the framework
Ti Al Ti Al Al Ti Ti Ti Al Ti Al Al Al Al, Pm, ×1, 13.47, +48.8
Ti Ti Al Al Al Al Ti Ti Al Al Al Al Ti Ti, Pm, ×1, 13.54, +60.6
Al Ti Ti Al Al Al Al Ti Ti Al Al Al Ti Ti, Pm, ×1, 14.04, +51.0
Ti Al Ti Al Al Al Ti Ti Al Ti Al Al Ti Al, Pm, ×1, 13.46, +47.4
Ti Ti Al Al Al Ti Al Ti Ti Al Al Al Al Ti, Pm, ×1, 13.63, +2.0
Ti Al Al Al Al Al Ti Ti Ti Al Al Al Ti Ti, Pm, ×1, 13.54, +60.5
Al Ti Al Al Al Ti Ti Ti Ti Ti Al Al Al Al, Pm, ×1, 14.21, +54.1
Ti Ti Ti Al Al Al Al Al Ti Ti Al Al Al Ti, Pm, ×1, 14.05, +79.0
Al Ti Al Al Al Al Ti Ti Ti Ti Al Al Ti Al, Pm, ×1, 14.18, +52.3
Ti Ti Al Al Al Al Ti Ti Ti Al Ti Al Al Al, Pm, ×1, 13.78, +41.7
Al Al Ti Ti Ti Al Al Ti Al Ti Al Al Al Ti, Pm, ×1, 14.10, +83.2, left the framework
Ti Ti Ti Al Ti Al Al Ti Ti Al Al Al Al Al, Pm, ×1, 13.97, +79.1
Ti Ti Ti Al Ti Al Ti Ti Al Al Al Al Al Al, Pm, ×1, 13.86, +76.5

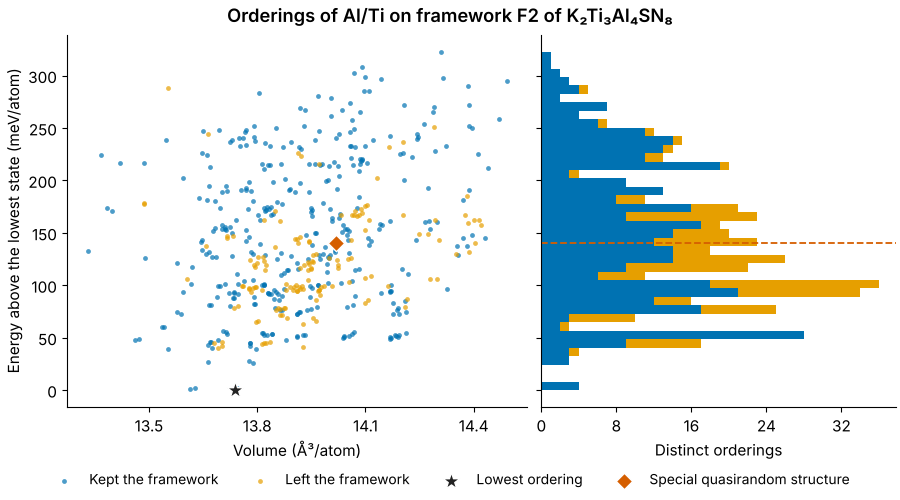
A sample of 506 orderings of Al/Ti in the 36-atom cell of framework F2, weighted towards low energies, lies from +0.1 to +322.8 meV/atom once relaxed. The special quasirandom structure lies at +140.1. In 144 the atoms left the framework.
